# Thermal expansion and heat capacity: GdMnSbO5, polymorph S2

The nominal charges in GdMnSbO5 are Gd +3, Mn +2, Sb +5 and O -2.

The phonons here are calculated in the learned interatomic potential that was used for the structure search.

A harmonic crystal doesn't expand. A real one does because its frequencies change with strain, so that straining it can lower the phonons' free energy at the cost of some elastic energy. Two routes are taken. The first expands to first order about the static structure, which gives every direction. The second finds the least of the free energy over several volumes, which also gives the bulk modulus against temperature, but it keeps the static shape of the cell at each volume. Neither includes the change of frequency that the phonons' own amplitudes bring.

Polymorph S2's values are those of ordering S2 (Pna2_1, 32 atoms) alone. It stands for 100% of the weight at 300 K, which is its own and that of any other orderings that weren't calculated and are assigned to it. It is periodic, so disorder among the sites isn't included.

## Polymorph S2

The ordering (Pna2_1, 32 atoms) was taken from DFT and relaxed again in the learned potential, since phonons need a structure at rest in the forces that are used. Its volume went from 12.129 to 12.042 Å³ per atom, a change of −0.7%, and the furthest that an atom moved within the cell was 0.016 Å. The conventional cell is then a = 7.234, b = 5.265 and c = 10.118 Å, with α = 90.0°, β = 90.0° and γ = 90.0°.

The force constants come from moving each of the 32 atoms of the primitive cell by ±0.02 Å along three axes, in a supercell of 3424 atoms whose shortest repeat is 35.6 Å. On a mesh of 12×8×6 wave vectors, which avoids Γ, the frequencies reach 22.02 THz and average 10.57 THz. The lowest is 0.44 THz, so none is imaginary.

The mesh's modes are spread as follows, per atom of the crystal. Each mode is divided among the elements by their shares of its kinetic energy.

| Frequency (THz) | All | O | Mn | Sb | Gd |
| --- | --- | --- | --- | --- | --- |
| 0.00 to 0.73 | 0.0009 | 0.0002 | 0.0001 | 0.0003 | 0.0003 |
| 0.73 to 1.47 | 0.0100 | 0.0017 | 0.0013 | 0.0027 | 0.0042 |
| 1.47 to 2.20 | 0.0599 | 0.0090 | 0.0051 | 0.0093 | 0.0364 |
| 2.20 to 2.94 | 0.1268 | 0.0176 | 0.0104 | 0.0202 | 0.0786 |
| 2.94 to 3.67 | 0.1468 | 0.0184 | 0.0177 | 0.0247 | 0.0861 |
| 3.67 to 4.40 | 0.1808 | 0.0263 | 0.0489 | 0.0446 | 0.0610 |
| 4.40 to 5.14 | 0.1710 | 0.0296 | 0.0626 | 0.0396 | 0.0392 |
| 5.14 to 5.87 | 0.1298 | 0.0325 | 0.0482 | 0.0301 | 0.0189 |
| 5.87 to 6.61 | 0.1254 | 0.0356 | 0.0483 | 0.0256 | 0.0160 |
| 6.61 to 7.34 | 0.1467 | 0.0560 | 0.0421 | 0.0380 | 0.0107 |
| 7.34 to 8.08 | 0.1412 | 0.0594 | 0.0409 | 0.0306 | 0.0102 |
| 8.08 to 8.81 | 0.1162 | 0.0830 | 0.0141 | 0.0156 | 0.0035 |
| 8.81 to 9.54 | 0.1279 | 0.1043 | 0.0103 | 0.0111 | 0.0022 |
| 9.54 to 10.28 | 0.1028 | 0.0876 | 0.0046 | 0.0094 | 0.0012 |
| 10.28 to 11.01 | 0.1487 | 0.1264 | 0.0075 | 0.0132 | 0.0016 |
| 11.01 to 11.75 | 0.0595 | 0.0519 | 0.0014 | 0.0057 | 0.0005 |
| 11.75 to 12.48 | 0.1195 | 0.1088 | 0.0020 | 0.0078 | 0.0008 |
| 12.48 to 13.21 | 0.1050 | 0.0966 | 0.0017 | 0.0061 | 0.0007 |
| 13.21 to 13.95 | 0.0611 | 0.0566 | 0.0009 | 0.0031 | 0.0004 |
| 13.95 to 14.68 | 0.1068 | 0.0992 | 0.0019 | 0.0052 | 0.0004 |
| 14.68 to 15.42 | 0.0673 | 0.0634 | 0.0014 | 0.0023 | 0.0002 |
| 15.42 to 16.15 | 0.0486 | 0.0462 | 0.0004 | 0.0018 | 0.0002 |
| 16.15 to 16.89 | 0.0764 | 0.0739 | 0.0006 | 0.0017 | 0.0003 |
| 16.89 to 17.62 | 0.0921 | 0.0888 | 0.0006 | 0.0024 | 0.0003 |
| 17.62 to 18.35 | 0.1006 | 0.0968 | 0.0005 | 0.0029 | 0.0003 |
| 18.35 to 19.09 | 0.1100 | 0.1032 | 0.0003 | 0.0063 | 0.0002 |
| 19.09 to 19.82 | 0.0857 | 0.0798 | 0.0003 | 0.0055 | 0.0001 |
| 19.82 to 20.56 | 0.0928 | 0.0867 | 0.0004 | 0.0055 | 0.0002 |
| 20.56 to 21.29 | 0.0243 | 0.0227 | 0.0001 | 0.0014 | 0.0001 |
| 21.29 to 22.02 | 0.1156 | 0.1128 | 0.0004 | 0.0021 | 0.0004 |

### Heat capacity and entropy

With x = hν/kT, a mode adds k·x²eˣ/(eˣ − 1)² to the heat capacity, k[x/(eˣ − 1) − ln(1 − e⁻ˣ)] to the entropy, and hν/2 + kT ln(1 − e⁻ˣ) to the free energy. These are averaged over the mesh, and given per atom. The mean square frequency is 145.75 THz², which corresponds to a Debye temperature of (h/k)·√(5⟨ν²⟩/3) = 748 K.

| T (K) | Free energy (meV) | Energy (meV) | Entropy (k) | Cv (k) | Cv (J/(g K)) |
| --- | --- | --- | --- | --- | --- |
| 0 | 65.58 | 65.58 | 0.0000 | 0.0000 | 0.0000 |
| 30 | 65.56 | 65.65 | 0.0374 | 0.1149 | 0.0185 |
| 40 | 65.51 | 65.80 | 0.0851 | 0.2248 | 0.0361 |
| 50 | 65.41 | 66.05 | 0.1482 | 0.3473 | 0.0558 |
| 75 | 64.88 | 67.13 | 0.3484 | 0.6600 | 0.1061 |
| 100 | 63.88 | 68.87 | 0.5791 | 0.9529 | 0.1531 |
| 125 | 62.38 | 71.22 | 0.8207 | 1.2173 | 0.1956 |
| 150 | 60.35 | 74.10 | 1.0638 | 1.4517 | 0.2333 |
| 200 | 54.74 | 81.21 | 1.5363 | 1.8329 | 0.2945 |
| 250 | 47.15 | 89.74 | 1.9769 | 2.1115 | 0.3393 |
| 300 | 37.75 | 99.30 | 2.3806 | 2.3119 | 0.3715 |
| 350 | 26.69 | 109.59 | 2.7485 | 2.4566 | 0.3948 |
| 400 | 14.12 | 120.41 | 3.0838 | 2.5628 | 0.4118 |
| 450 | 0.16 | 131.63 | 3.3904 | 2.6420 | 0.4245 |
| 500 | −15.06 | 143.15 | 3.6720 | 2.7023 | 0.4342 |
| 600 | −48.92 | 166.83 | 4.1727 | 2.7859 | 0.4477 |
| 700 | −86.79 | 191.08 | 4.6065 | 2.8392 | 0.4562 |
| 800 | −128.16 | 215.71 | 4.9881 | 2.8751 | 0.4620 |
| 900 | −172.64 | 240.60 | 5.3283 | 2.9003 | 0.4660 |
| 1000 | −219.90 | 265.68 | 5.6348 | 2.9187 | 0.4690 |

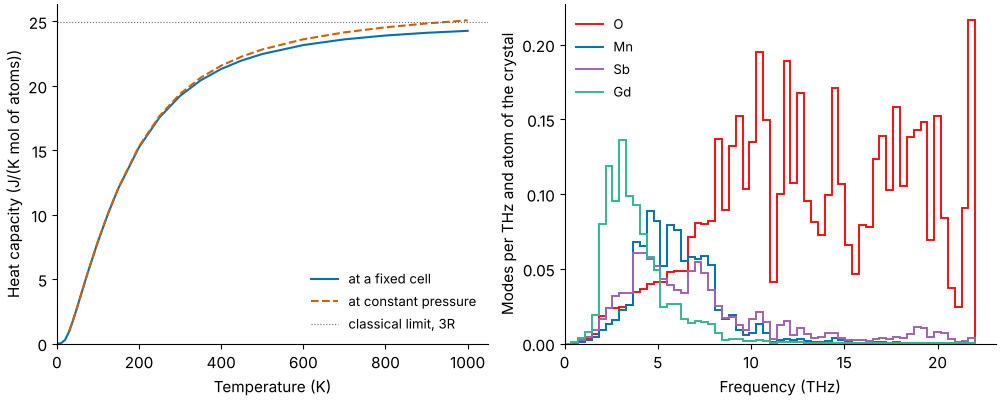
The lattice's heat capacity in S2 (left), and the density of the phonons from which it comes, divided among the elements by their shares of each mode's kinetic energy (right).

### Stiffness

The cell was strained by ±0.6% in each of the six Voigt directions, with shears as engineering strains, and its atoms were relaxed each time. x, y and z are the Cartesian axes in which the conventional cell's unit vectors are a = (1.000, 0.000, 0.000), b = (0.000, 1.000, 0.000), c = (0.000, 0.000, 1.000). Stresses are in GPa, and positive in tension.

| Strain | xx | yy | zz | yz | xz | xy | Energy (meV/atom) | Largest shift (Å) |
| --- | --- | --- | --- | --- | --- | --- | --- | --- |
| +xx | 1.775 | 0.551 | 0.630 | 0.000 | 0.000 | 0.000 | 0.406 | 0.007 |
| −xx | −1.848 | −0.572 | −0.660 | 0.000 | 0.000 | 0.000 | 0.417 | 0.007 |
| +yy | 0.547 | 1.530 | 0.742 | 0.000 | 0.000 | 0.000 | 0.349 | 0.010 |
| −yy | −0.576 | −1.568 | −0.774 | 0.000 | 0.000 | 0.000 | 0.355 | 0.009 |
| +zz | 0.628 | 0.740 | 1.676 | 0.000 | 0.000 | 0.000 | 0.381 | 0.007 |
| −zz | −0.659 | −0.775 | −1.759 | 0.000 | 0.000 | 0.000 | 0.397 | 0.007 |
| +yz | −0.003 | −0.004 | 0.000 | 0.517 | 0.000 | 0.000 | 0.120 | 0.005 |
| −yz | −0.004 | −0.004 | 0.000 | −0.517 | 0.000 | 0.000 | 0.120 | 0.005 |
| +xz | −0.006 | −0.004 | −0.007 | 0.000 | 0.447 | 0.000 | 0.104 | 0.006 |
| −xz | −0.006 | −0.004 | −0.007 | 0.000 | −0.447 | 0.000 | 0.104 | 0.006 |
| +xy | −0.005 | −0.006 | −0.002 | 0.000 | 0.000 | 0.422 | 0.098 | 0.009 |
| −xy | −0.005 | −0.006 | −0.002 | 0.000 | 0.000 | −0.422 | 0.098 | 0.009 |

Each column of the stiffness is the difference between two such stresses over 0.012. So C₁₁ = (1.775 − (−1.848))/0.012 = 301.9 GPa. Making the matrix symmetric and giving it the relaxed structure's symmetry changes no entry by more than 0.2 GPa.

| C (GPa) | xx | yy | zz | yz | xz | xy |
| --- | --- | --- | --- | --- | --- | --- |
| xx | 301.9 | 93.6 | 107.4 | 0.0 | 0.0 | 0.0 |
| yy | 93.6 | 258.2 | 126.3 | 0.0 | 0.0 | 0.0 |
| zz | 107.4 | 126.3 | 286.2 | 0.0 | 0.0 | 0.0 |
| yz | 0.0 | 0.0 | 0.0 | 86.1 | 0.0 | 0.0 |
| xz | 0.0 | 0.0 | 0.0 | 0.0 | 74.6 | 0.0 |
| xy | 0.0 | 0.0 | 0.0 | 0.0 | 0.0 | 70.4 |

Its least eigenvalue is 70.4 GPa, so it resists every strain. Its inverse is the compliance S, and one over the sum of S's upper left nine entries is the static bulk modulus under even pressure, 166.1 GPa.

### Grüneisen parameters

The force constants were calculated again in each of the twelve strained cells. A mode with eigenvector e and angular frequency ω then has γᵢ = −⟨e|∂D/∂εᵢ|e⟩/(2ω²) = −∂ln ω/∂εᵢ, where D is the dynamical matrix, and its volume parameter is the mean of γ along x, y and z. The optical modes at Γ are these. Each tensor is given the relaxed structure's symmetry, since a supercell can have less. Modes within 0.005 THz share their mean. No separate long-range electric term is added to the phonons, so the splitting of longitudinal from transverse optical modes is missing at Γ and rough near it.

| Mode | THz | Mostly | γ xx | γ yy | γ zz | γ volume |
| --- | --- | --- | --- | --- | --- | --- |
| 4 | 2.49 | Gd 91% | 2.63 | 2.24 | 3.36 | 2.75 |
| 5 | 2.52 | Gd 68% | 0.37 | 0.34 | −1.82 | −0.37 |
| 6 | 2.76 | Gd 75% | 2.18 | 1.62 | −0.74 | 1.02 |
| 7 | 2.78 | Gd 65% | 1.39 | 3.13 | 1.55 | 2.02 |
| 8 | 2.87 | Sb 49% | 1.09 | 1.11 | 1.05 | 1.08 |
| 9 | 3.23 | O 38% | 1.11 | 1.22 | 0.31 | 0.88 |
| 10 | 3.23 | Gd 56% | 3.53 | 0.34 | 2.10 | 1.99 |
| 11 | 3.42 | Gd 77% | 1.60 | 2.62 | 1.42 | 1.88 |
| 12 | 3.52 | Gd 82% | 1.35 | 1.92 | 1.67 | 1.65 |
| 13 | 3.64 | Gd 60% | 2.83 | 1.81 | 1.15 | 1.93 |
| 14 | 3.86 | Mn 36% | 0.81 | 2.18 | 1.10 | 1.36 |
| 15 | 3.86 | Mn 31% | 0.81 | 2.18 | 1.10 | 1.36 |
| 16 | 4.45 | Gd 55% | 0.71 | 1.64 | 2.24 | 1.53 |
| 17 | 4.49 | Gd 41% | 1.94 | 1.84 | 1.07 | 1.62 |
| 18 | 4.71 | Mn 56% | 1.08 | 1.74 | 1.26 | 1.36 |
| 19 | 4.73 | Mn 60% | 1.06 | 0.88 | 1.85 | 1.26 |
| 20 | 4.81 | Mn 52% | 1.72 | 2.30 | 0.66 | 1.56 |
| 21 | 4.93 | Gd 48% | 1.81 | 1.15 | 1.58 | 1.51 |
| 22 | 4.94 | Sb 32% | 1.81 | 1.15 | 1.58 | 1.51 |
| 23 | 5.05 | Sb 41% | 0.71 | 1.81 | 0.46 | 0.99 |
| 24 | 5.44 | Sb 68% | 0.89 | 1.49 | 1.78 | 1.39 |
| 25 | 5.76 | Gd 42% | 1.51 | 2.07 | 1.45 | 1.68 |
| 26 | 5.76 | O 35% | 1.51 | 2.07 | 1.45 | 1.68 |
| 27 | 5.84 | Mn 75% | 0.48 | 1.39 | 3.16 | 1.68 |
| 28 | 6.08 | Mn 74% | 0.12 | 1.86 | 5.45 | 2.48 |
| 29 | 6.20 | O 32% | 1.97 | 2.18 | 2.16 | 2.10 |
| 30 | 6.24 | Mn 61% | 1.49 | 1.27 | 2.20 | 1.65 |
| 31 | 6.59 | O 65% | 0.80 | 1.08 | 0.35 | 0.75 |
| 32 | 6.66 | O 42% | 1.62 | 1.48 | 1.30 | 1.47 |
| 33 | 6.73 | Mn 48% | 1.00 | 1.28 | 3.37 | 1.88 |
| 34 | 7.22 | O 52% | 1.07 | 0.69 | 0.32 | 0.69 |
| 35 | 7.42 | O 39% | 1.64 | 1.34 | 1.75 | 1.58 |
| 36 | 7.43 | Sb 45% | 1.85 | 1.01 | 0.21 | 1.02 |
| 37 | 7.69 | O 43% | 1.27 | 0.90 | 0.77 | 0.98 |
| 38 | 7.70 | O 40% | 1.27 | 0.90 | 0.77 | 0.98 |
| 39 | 7.97 | Sb 52% | 2.14 | 1.41 | 1.26 | 1.60 |
| 40 | 8.16 | O 66% | 0.86 | 1.78 | 2.30 | 1.65 |
| 41 | 8.57 | O 44% | 1.39 | 1.47 | 0.93 | 1.26 |
| 42 | 8.60 | O 84% | 1.39 | 1.03 | 1.77 | 1.40 |
| 43 | 8.71 | O 65% | 1.17 | 0.86 | 0.88 | 0.97 |
| 44 | 8.94 | Mn 46% | 1.98 | 1.85 | 0.59 | 1.47 |
| 45 | 8.96 | O 88% | 1.35 | 0.67 | 1.60 | 1.21 |
| 46 | 9.18 | O 94% | 0.73 | 1.62 | 1.21 | 1.19 |
| 47 | 9.30 | O 92% | 0.98 | 1.18 | 1.66 | 1.27 |
| 48 | 9.59 | O 89% | 0.72 | 1.72 | 2.12 | 1.52 |
| 49 | 9.77 | O 88% | 1.58 | 1.12 | 0.89 | 1.20 |
| 50 | 9.95 | O 94% | 1.62 | 0.96 | 1.16 | 1.25 |
| 51 | 10.26 | O 95% | 1.61 | 0.78 | 2.41 | 1.60 |
| 52 | 10.30 | O 91% | 1.05 | 1.46 | 1.52 | 1.34 |
| 53 | 10.41 | O 80% | 0.62 | 1.06 | 1.77 | 1.15 |
| 54 | 10.60 | O 89% | 1.31 | 1.30 | 1.35 | 1.32 |
| 55 | 10.76 | O 94% | 1.25 | 1.09 | 2.61 | 1.65 |
| 56 | 10.77 | O 74% | 0.95 | 0.73 | 1.05 | 0.91 |
| 57 | 11.03 | O 74% | 0.57 | 1.26 | 0.89 | 0.91 |
| 58 | 11.78 | O 91% | 0.69 | 1.01 | 1.89 | 1.20 |
| 59 | 11.85 | O 91% | 1.33 | 1.57 | 1.37 | 1.42 |
| 60 | 11.89 | O 94% | 1.43 | 0.78 | 1.36 | 1.19 |
| 61 | 12.06 | O 89% | 1.83 | 1.32 | 0.87 | 1.34 |
| 62 | 12.07 | O 92% | 1.96 | 1.41 | 1.23 | 1.53 |
| 63 | 12.67 | O 94% | 1.07 | 1.26 | 1.86 | 1.40 |
| 64 | 12.98 | O 87% | 1.23 | 1.13 | 1.02 | 1.13 |
| 65 | 13.25 | O 85% | 1.71 | 1.00 | 1.01 | 1.24 |
| 66 | 13.74 | O 92% | 0.81 | 0.98 | 1.21 | 1.00 |
| 67 | 13.96 | O 94% | 0.66 | 0.98 | 1.12 | 0.92 |
| 68 | 14.08 | O 88% | 1.76 | 1.19 | 0.85 | 1.27 |
| 69 | 14.26 | O 94% | 1.44 | 1.02 | 0.72 | 1.06 |
| 70 | 14.43 | O 94% | 1.31 | 1.68 | 0.99 | 1.33 |
| 71 | 14.53 | O 93% | 0.96 | 0.68 | 1.08 | 0.91 |
| 72 | 15.08 | O 98% | 1.89 | 1.10 | 0.74 | 1.24 |
| 73 | 15.13 | O 98% | 1.33 | 1.12 | 0.98 | 1.14 |
| 74 | 15.40 | O 93% | 0.89 | 1.35 | 1.23 | 1.16 |
| 75 | 16.45 | O 99% | 0.96 | 1.56 | 1.18 | 1.23 |
| 76 | 16.50 | O 96% | 1.36 | 1.58 | 1.22 | 1.39 |
| 77 | 16.75 | O 99% | 1.01 | 1.31 | 1.73 | 1.35 |
| 78 | 16.93 | O 94% | 1.62 | 1.21 | 1.15 | 1.32 |
| 79 | 17.22 | O 98% | 1.60 | 1.41 | 0.83 | 1.28 |
| 80 | 17.67 | O 97% | 1.09 | 0.87 | 1.04 | 1.00 |
| 81 | 17.90 | O 98% | 1.06 | 1.01 | 1.49 | 1.18 |
| 82 | 17.92 | O 94% | 1.65 | 1.23 | 1.50 | 1.46 |
| 83 | 18.41 | O 98% | 0.96 | 1.17 | 1.06 | 1.06 |
| 84 | 18.58 | O 94% | 0.85 | 1.00 | 2.17 | 1.34 |
| 85 | 18.96 | O 95% | 1.62 | 1.17 | 0.81 | 1.20 |
| 86 | 19.03 | O 90% | 0.56 | 1.05 | 1.90 | 1.17 |
| 87 | 19.03 | O 93% | 0.56 | 1.05 | 1.90 | 1.17 |
| 88 | 19.64 | O 95% | 1.19 | 1.38 | 1.13 | 1.23 |
| 89 | 19.75 | O 94% | 1.08 | 1.62 | 1.04 | 1.25 |
| 90 | 20.01 | O 97% | 2.04 | 0.95 | 0.72 | 1.24 |
| 91 | 20.02 | O 94% | 2.30 | 0.67 | 1.08 | 1.35 |
| 92 | 20.53 | O 96% | 0.77 | 0.87 | 1.38 | 1.01 |
| 93 | 21.28 | O 91% | 1.02 | 1.33 | 0.91 | 1.09 |
| 94 | 21.32 | O 98% | 1.13 | 1.07 | 1.21 | 1.14 |
| 95 | 21.86 | O 99% | 1.98 | 0.86 | 0.57 | 1.14 |
| 96 | 21.98 | O 99% | 1.88 | 0.84 | 0.68 | 1.13 |

Over the whole mesh, with the branches numbered by frequency at each wave vector:

| Branch | Range (THz) | Mean γ | Its standard deviation | Heat capacity at 300 K (k) | Mostly |
| --- | --- | --- | --- | --- | --- |
| 1 | 0.44 to 2.23 | 1.01 | 0.28 | 0.993 | Gd 58% |
| 2 | 0.51 to 2.30 | 1.01 | 0.31 | 0.992 | Gd 60% |
| 3 | 0.87 to 2.59 | 1.05 | 0.40 | 0.989 | Gd 62% |
| 4 | 1.86 to 2.64 | 1.01 | 0.41 | 0.988 | Gd 65% |
| 5 | 2.23 to 2.90 | 1.35 | 0.30 | 0.985 | Gd 62% |
| 6 | 2.53 to 2.95 | 1.39 | 0.18 | 0.984 | Gd 57% |
| 7 | 2.79 to 3.21 | 1.42 | 0.20 | 0.981 | Gd 63% |
| 8 | 2.92 to 3.28 | 1.37 | 0.24 | 0.980 | Gd 61% |
| 9 | 3.00 to 3.61 | 1.42 | 0.25 | 0.977 | Gd 58% |
| 10 | 3.02 to 3.66 | 1.43 | 0.26 | 0.976 | Gd 60% |
| 11 | 3.39 to 3.84 | 1.22 | 0.34 | 0.972 | Gd 43% |
| 12 | 3.47 to 3.85 | 1.25 | 0.30 | 0.972 | Gd 46% |
| 13 | 3.63 to 3.99 | 1.38 | 0.31 | 0.969 | Gd 37% |
| 14 | 3.72 to 4.10 | 1.38 | 0.25 | 0.967 | Gd 35% |
| 15 | 3.90 to 4.29 | 1.22 | 0.28 | 0.965 | Sb 29% |
| 16 | 4.02 to 4.39 | 1.29 | 0.21 | 0.963 | Gd 32% |
| 17 | 4.22 to 4.58 | 1.31 | 0.18 | 0.960 | Mn 33% |
| 18 | 4.27 to 4.70 | 1.30 | 0.17 | 0.958 | Mn 37% |
| 19 | 4.52 to 4.75 | 1.28 | 0.18 | 0.955 | Mn 37% |
| 20 | 4.54 to 4.87 | 1.39 | 0.17 | 0.953 | Mn 37% |
| 21 | 4.70 to 5.19 | 1.37 | 0.16 | 0.951 | Mn 38% |
| 22 | 4.74 to 5.25 | 1.42 | 0.16 | 0.949 | Mn 38% |
| 23 | 5.00 to 5.46 | 1.53 | 0.17 | 0.944 | Mn 33% |
| 24 | 5.14 to 5.53 | 1.48 | 0.13 | 0.941 | Mn 29% |
| 25 | 5.43 to 5.76 | 1.54 | 0.20 | 0.936 | Mn 41% |
| 26 | 5.55 to 5.90 | 1.59 | 0.27 | 0.933 | Mn 39% |
| 27 | 5.70 to 6.16 | 1.78 | 0.15 | 0.929 | Mn 40% |
| 28 | 5.78 to 6.22 | 1.81 | 0.18 | 0.927 | Mn 43% |
| 29 | 5.94 to 6.69 | 1.66 | 0.20 | 0.919 | Mn 41% |
| 30 | 6.03 to 6.72 | 1.70 | 0.18 | 0.917 | Mn 41% |
| 31 | 6.32 to 6.91 | 1.50 | 0.20 | 0.912 | O 34% |
| 32 | 6.40 to 6.98 | 1.56 | 0.17 | 0.909 | O 35% |
| 33 | 6.75 to 7.16 | 1.50 | 0.16 | 0.903 | O 38% |
| 34 | 6.91 to 7.29 | 1.45 | 0.22 | 0.900 | O 39% |
| 35 | 7.12 to 7.47 | 1.55 | 0.11 | 0.894 | O 38% |
| 36 | 7.20 to 7.64 | 1.48 | 0.18 | 0.891 | O 39% |
| 37 | 7.40 to 8.00 | 1.32 | 0.27 | 0.884 | O 41% |
| 38 | 7.46 to 8.05 | 1.40 | 0.24 | 0.882 | O 38% |
| 39 | 7.56 to 8.13 | 1.35 | 0.15 | 0.878 | O 46% |
| 40 | 7.60 to 8.27 | 1.35 | 0.12 | 0.875 | O 47% |
| 41 | 8.06 to 8.75 | 1.15 | 0.13 | 0.866 | O 74% |
| 42 | 8.12 to 8.85 | 1.20 | 0.15 | 0.862 | O 75% |
| 43 | 8.25 to 8.92 | 1.22 | 0.16 | 0.857 | O 72% |
| 44 | 8.28 to 8.96 | 1.25 | 0.18 | 0.853 | O 75% |
| 45 | 8.94 to 9.24 | 1.26 | 0.12 | 0.842 | O 78% |
| 46 | 8.95 to 9.40 | 1.23 | 0.12 | 0.838 | O 82% |
| 47 | 9.30 to 9.63 | 1.29 | 0.14 | 0.830 | O 86% |
| 48 | 9.36 to 9.75 | 1.36 | 0.10 | 0.827 | O 89% |
| 49 | 9.68 to 10.19 | 1.30 | 0.08 | 0.815 | O 84% |
| 50 | 9.74 to 10.23 | 1.30 | 0.09 | 0.812 | O 84% |
| 51 | 10.06 to 10.44 | 1.39 | 0.12 | 0.803 | O 85% |
| 52 | 10.12 to 10.48 | 1.39 | 0.10 | 0.800 | O 86% |
| 53 | 10.40 to 10.68 | 1.39 | 0.09 | 0.793 | O 83% |
| 54 | 10.52 to 10.72 | 1.41 | 0.09 | 0.790 | O 85% |
| 55 | 10.66 to 11.14 | 1.17 | 0.14 | 0.782 | O 88% |
| 56 | 10.71 to 11.23 | 1.12 | 0.10 | 0.779 | O 88% |
| 57 | 11.16 to 11.89 | 1.10 | 0.13 | 0.755 | O 85% |
| 58 | 11.58 to 11.93 | 1.20 | 0.10 | 0.751 | O 87% |
| 59 | 11.68 to 12.12 | 1.22 | 0.08 | 0.745 | O 91% |
| 60 | 11.73 to 12.16 | 1.23 | 0.09 | 0.743 | O 92% |
| 61 | 12.11 to 12.67 | 1.27 | 0.16 | 0.729 | O 92% |
| 62 | 12.15 to 12.78 | 1.29 | 0.12 | 0.724 | O 92% |
| 63 | 12.56 to 12.97 | 1.29 | 0.06 | 0.716 | O 92% |
| 64 | 12.62 to 13.17 | 1.24 | 0.06 | 0.713 | O 91% |
| 65 | 12.94 to 13.75 | 1.13 | 0.09 | 0.696 | O 93% |
| 66 | 13.08 to 13.85 | 1.12 | 0.08 | 0.690 | O 93% |
| 67 | 13.59 to 14.41 | 1.15 | 0.07 | 0.669 | O 91% |
| 68 | 13.62 to 14.43 | 1.17 | 0.05 | 0.665 | O 92% |
| 69 | 14.21 to 14.75 | 1.17 | 0.07 | 0.652 | O 93% |
| 70 | 14.34 to 14.79 | 1.18 | 0.09 | 0.649 | O 93% |
| 71 | 14.53 to 15.27 | 1.18 | 0.04 | 0.635 | O 94% |
| 72 | 14.60 to 15.29 | 1.17 | 0.04 | 0.632 | O 95% |
| 73 | 15.17 to 16.47 | 1.16 | 0.03 | 0.603 | O 95% |
| 74 | 15.41 to 16.55 | 1.18 | 0.04 | 0.597 | O 95% |
| 75 | 16.16 to 16.86 | 1.17 | 0.06 | 0.576 | O 97% |
| 76 | 16.30 to 16.95 | 1.21 | 0.07 | 0.570 | O 97% |
| 77 | 16.69 to 17.25 | 1.26 | 0.09 | 0.558 | O 96% |
| 78 | 16.94 to 17.44 | 1.26 | 0.07 | 0.552 | O 96% |
| 79 | 17.19 to 17.79 | 1.20 | 0.07 | 0.542 | O 97% |
| 80 | 17.31 to 17.91 | 1.16 | 0.08 | 0.535 | O 96% |
| 81 | 17.75 to 18.19 | 1.20 | 0.06 | 0.525 | O 96% |
| 82 | 17.91 to 18.27 | 1.21 | 0.06 | 0.521 | O 96% |
| 83 | 18.21 to 18.62 | 1.25 | 0.04 | 0.508 | O 96% |
| 84 | 18.25 to 18.67 | 1.26 | 0.03 | 0.504 | O 95% |
| 85 | 18.79 to 19.05 | 1.19 | 0.02 | 0.491 | O 93% |
| 86 | 18.88 to 19.22 | 1.19 | 0.02 | 0.487 | O 93% |
| 87 | 19.06 to 19.69 | 1.19 | 0.03 | 0.480 | O 93% |
| 88 | 19.13 to 19.73 | 1.19 | 0.02 | 0.474 | O 93% |
| 89 | 19.57 to 20.08 | 1.22 | 0.02 | 0.459 | O 94% |
| 90 | 19.71 to 20.16 | 1.22 | 0.03 | 0.456 | O 95% |
| 91 | 19.99 to 20.65 | 1.15 | 0.05 | 0.444 | O 92% |
| 92 | 20.12 to 20.72 | 1.11 | 0.03 | 0.438 | O 92% |
| 93 | 21.13 to 21.83 | 1.12 | 0.02 | 0.406 | O 97% |
| 94 | 21.25 to 21.87 | 1.12 | 0.02 | 0.403 | O 97% |
| 95 | 21.75 to 22.00 | 1.14 | 0.01 | 0.392 | O 98% |
| 96 | 21.84 to 22.02 | 1.14 | 0.01 | 0.390 | O 98% |

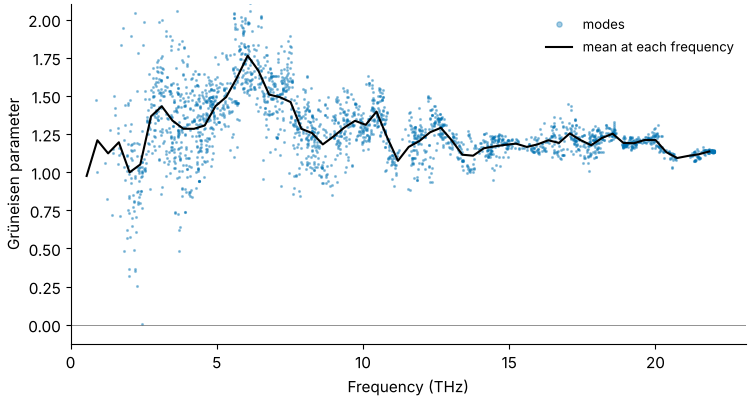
The volume Grüneisen parameters of 2,500 modes of S2 picked at random from the mesh, of which 6 lie outside the plot. A positive one softens as the crystal swells. Modes with a negative one hold 0.0% of the heat capacity at 300 K.

### Expansion to first order

Warming at a fixed cell builds up a thermal pressure, positive in compression, whose slope with temperature is Σ c·γᵢ/V over the modes, where c is a mode's heat capacity. Letting the cell yield turns that into α = S·Σ c·γ/V. At 300 K, Cv = 2.3119 k per atom and V = 12.042 Å³ per atom, so Cv/V = 2.6505 MPa/K.

| Direction | γ, weighted by heat capacity | Thermal pressure's slope (MPa/K) | α (10⁻⁶/K) |
| --- | --- | --- | --- |
| xx | 1.311 | 3.476 | 6.90 |
| yy | 1.304 | 3.457 | 7.92 |
| zz | 1.312 | 3.478 | 6.07 |
| yz | 0.000 | 0.000 | 0.00 |
| xz | 0.000 | 0.000 | 0.00 |
| xy | 0.000 | 0.000 | 0.00 |

The first three add up to a volume coefficient of 20.9×10⁻⁶/K, and the shears are engineering strains. The tensor's principal values are 6.1, 6.9, 7.9×10⁻⁶/K. Zero-point motion alone swells the static cell by 0.65% in volume. The heat capacity at constant pressure adds T·V·α·C·α, which is 0.0190 k per atom at 300 K.

| T (K) | γ = αBV/Cv | α along a (10⁻⁶/K) | along b | along c | α volume | Volume over the static one (%) | Cp (J/(K mol of atoms)) |
| --- | --- | --- | --- | --- | --- | --- | --- |
| 30 | 1.238 | 0.46 | 0.56 | −0.04 | 0.98 | 0.655 | 0.955 |
| 40 | 1.280 | 0.86 | 1.05 | 0.08 | 1.99 | 0.657 | 1.869 |
| 50 | 1.309 | 1.26 | 1.57 | 0.31 | 3.14 | 0.659 | 2.888 |
| 75 | 1.345 | 2.17 | 2.81 | 1.14 | 6.13 | 0.671 | 5.491 |
| 100 | 1.351 | 2.98 | 3.85 | 2.05 | 8.89 | 0.690 | 7.933 |
| 125 | 1.347 | 3.72 | 4.71 | 2.89 | 11.32 | 0.715 | 10.140 |
| 150 | 1.340 | 4.38 | 5.43 | 3.61 | 13.42 | 0.746 | 12.103 |
| 200 | 1.326 | 5.47 | 6.56 | 4.74 | 16.77 | 0.822 | 15.307 |
| 250 | 1.316 | 6.30 | 7.36 | 5.52 | 19.18 | 0.912 | 17.667 |
| 300 | 1.309 | 6.90 | 7.92 | 6.07 | 20.89 | 1.013 | 19.380 |
| 350 | 1.304 | 7.34 | 8.33 | 6.45 | 22.12 | 1.120 | 20.632 |
| 400 | 1.301 | 7.66 | 8.63 | 6.73 | 23.02 | 1.233 | 21.563 |
| 450 | 1.299 | 7.90 | 8.85 | 6.94 | 23.69 | 1.350 | 22.271 |
| 500 | 1.297 | 8.09 | 9.01 | 7.09 | 24.20 | 1.470 | 22.821 |
| 600 | 1.295 | 8.35 | 9.24 | 7.31 | 24.90 | 1.716 | 23.611 |
| 700 | 1.293 | 8.52 | 9.39 | 7.44 | 25.35 | 1.967 | 24.148 |
| 800 | 1.292 | 8.63 | 9.49 | 7.53 | 25.65 | 2.222 | 24.539 |
| 900 | 1.292 | 8.71 | 9.56 | 7.60 | 25.86 | 2.480 | 24.840 |
| 1000 | 1.291 | 8.76 | 9.61 | 7.64 | 26.02 | 2.739 | 25.083 |

Under 30 K the mesh is too coarse for the few modes that count.

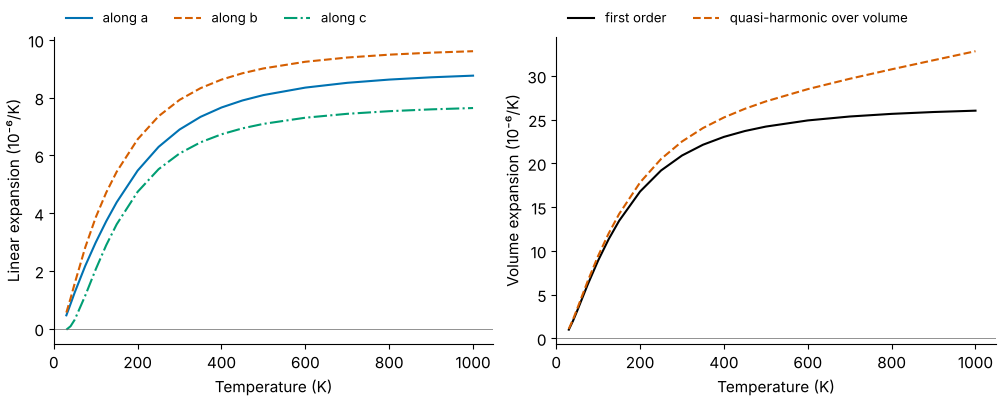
The coefficients of thermal expansion of S2, along the conventional cell's axes to first order (left) and of its volume (right). The quasi-harmonic curve ends where its least free energy leaves the volumes in the fit, or at 1,000 K.

### The quasi-harmonic approximation over volume

At each of these volumes the cell's shape and the atoms were relaxed in the static potential, and the phonons were calculated again. Energies are in meV per atom, the static one being measured from the static minimum.

| Change (%) | Volume (Å³/atom) | Static energy | Static pressure (GPa) | Lowest mode (THz) | Mean (THz) | Phonons' free energy at 0 K | 300 K | 600 K | 900 K | In the fit |
| --- | --- | --- | --- | --- | --- | --- | --- | --- | --- | --- |
| −3.5 | 11.621 | 8.17 | 6.405 | 0.45 | 11.039 | 68.48 | 42.01 | −41.84 | −162.45 | yes |
| −2.0 | 11.802 | 2.60 | 3.519 | 0.44 | 10.835 | 67.21 | 40.19 | −44.85 | −166.77 | yes |
| −1.0 | 11.922 | 0.64 | 1.710 | 0.44 | 10.705 | 66.41 | 39.03 | −46.77 | −169.53 | yes |
| 0.0 | 12.042 | 0.00 | 0.000 | 0.44 | 10.571 | 65.58 | 37.75 | −48.92 | −172.64 | yes |
| 1.0 | 12.163 | 0.61 | −1.612 | 0.43 | 10.441 | 64.77 | 36.49 | −51.07 | −175.74 | yes |
| 2.0 | 12.283 | 2.40 | −3.131 | 0.43 | 10.311 | 63.97 | 35.19 | −53.29 | −178.97 | yes |
| 3.5 | 12.464 | 7.14 | −5.241 | 0.41 | 10.123 | 62.80 | 33.28 | −56.60 | −183.77 | yes |
| 5.0 | 12.645 | 14.15 | −7.159 | 0.40 | 9.938 | 61.65 | 31.29 | −60.08 | −188.85 | yes |
| 7.0 | 12.885 | 26.65 | −9.422 | 0.38 | 9.707 | 60.22 | 28.72 | −64.62 | −195.47 | yes |
| 9.5 | 13.186 | 46.65 | −11.776 | 0.36 | 9.456 | 58.66 | 25.78 | −69.86 | −203.15 | yes |

The static energy is fitted by a third-order Birch–Murnaghan curve, which gives the calculated pressures within 0.10 GPa, and the phonons' free energy by a parabola, which misses it at 300 K by at most 0.129 meV per atom. Their sum F is least at the equilibrium volume. There B = V·∂²F/∂V², α = (∂s/∂V)/B with s the entropy, and Cp = Cv + T·V·B·α².

| T (K) | Volume (Å³/atom) | B (GPa) | α volume (10⁻⁶/K) | The same to first order | Cp (J/(K mol of atoms)) |
| --- | --- | --- | --- | --- | --- |
| 0 | 12.1203 | 162.8 | 0.0 | 0.0 | 0.000 |
| 50 | 12.1211 | 162.6 | 3.4 | 3.1 | 2.942 |
| 75 | 12.1223 | 162.3 | 6.5 | 6.1 | 5.570 |
| 100 | 12.1250 | 161.9 | 9.4 | 8.9 | 8.028 |
| 125 | 12.1282 | 161.4 | 12.0 | 11.3 | 10.247 |
| 150 | 12.1321 | 160.9 | 14.2 | 13.4 | 12.218 |
| 200 | 12.1419 | 159.6 | 17.8 | 16.8 | 15.432 |
| 250 | 12.1536 | 158.3 | 20.5 | 19.2 | 17.793 |
| 300 | 12.1665 | 157.0 | 22.5 | 20.9 | 19.506 |
| 350 | 12.1810 | 155.6 | 24.0 | 22.1 | 20.758 |
| 400 | 12.1959 | 154.2 | 25.2 | 23.0 | 21.691 |
| 450 | 12.2115 | 152.7 | 26.2 | 23.7 | 22.402 |
| 500 | 12.2280 | 151.3 | 27.1 | 24.2 | 22.958 |
| 600 | 12.2620 | 148.3 | 28.5 | 24.9 | 23.767 |
| 700 | 12.2976 | 145.3 | 29.7 | 25.3 | 24.332 |
| 800 | 12.3348 | 142.3 | 30.7 | 25.7 | 24.760 |
| 900 | 12.3736 | 139.2 | 31.8 | 25.9 | 25.109 |
| 1000 | 12.4135 | 136.1 | 32.8 | 26.0 | 25.409 |

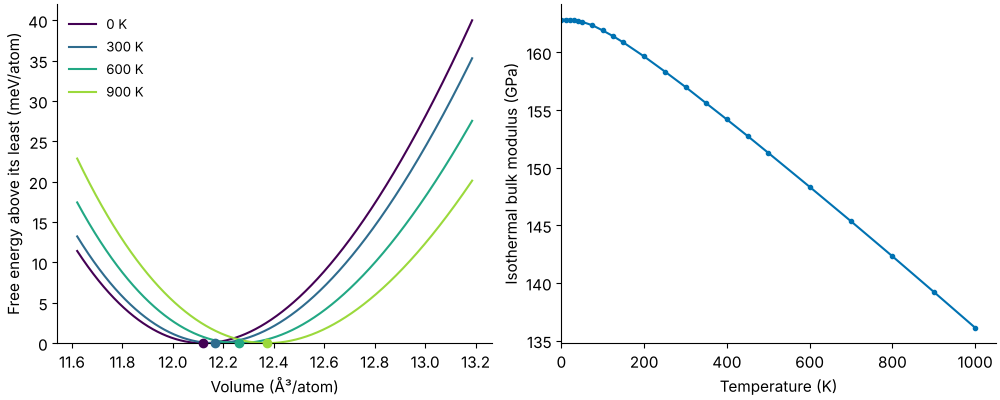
The fitted quasi-harmonic free energy of S2 against volume, each curve measured from its own lowest value, with a dot on each minimum that lies inside the range (left). The bulk modulus is the curvature at the minimum (right).

### Error bars

The first-order calculation was repeated with a supercell of 1536 atoms, a mesh of 8×6×4 and strains of ±1.0%. Its lowest mode is 0.63 THz. At 300 K the two runs give the following.

| Run | α along a (10⁻⁶/K) | along b | along c | α volume | γ = αBV/Cv | Static B (GPa) | Cp (J/(K mol of atoms)) | Entropy (J/(K mol of atoms)) |
| --- | --- | --- | --- | --- | --- | --- | --- | --- |
| Main | 6.90 | 7.92 | 6.07 | 20.89 | 1.31 | 166.08 | 19.38 | 19.79 |
| Repeated | 7.27 | 6.18 | 6.95 | 20.40 | 1.28 | 165.99 | 19.37 | 19.79 |

The fit over volume was repeated without an outer volume.

| Fit | B (GPa) | α volume (10⁻⁶/K) |
| --- | --- | --- |
| All volumes | 157.00 | 22.49 |
| Without the smallest | 158.34 | 22.70 |
| Without the largest | 155.41 | 22.76 |

The potential was tested against r²SCAN+rVV10 (with 4 of the cell's spins up and 4 down, and U = 4.70 eV on Gd and 1.80 eV on Mn, from the calculation of U) in a cell of 32 atoms of S2, at rest and with every atom moved at random by about 0.06 Å along each axis, one way and then the opposite way. The part of the forces that changes sign is harmonic, and the part that keeps its sign is anharmonic.

| Part | DFT's rms force (eV/Å) | The potential's over DFT's, by least squares | Rms miss |
| --- | --- | --- | --- |
| Harmonic | 1.1953 | 0.99 | 4% |
| Anharmonic | 0.2514 | 0.99 | 6% |

Scaling each set of constants to match DFT gives a further row. The expansion goes as the cubic constants over the square of the harmonic ones, γ as their plain ratio, B as the harmonic ones, and the entropy as −1.5R times their logarithm.

| Value | Source | Arithmetic | Change |
| --- | --- | --- | --- |
| Volume expansion, first order (10⁻⁶/K) | supercell, mesh and strain | 20.40 − 20.89 | −0.49 |
| Volume expansion, first order (10⁻⁶/K) | the two theories | 22.49 − 20.89 | 1.60 |
| Volume expansion, first order (10⁻⁶/K) | the potential against DFT | 20.89 × (0.99²/0.99 − 1) | −0.21 |
| Volume expansion, quasi-harmonic over volume (10⁻⁶/K) | the two theories | 20.89 − 22.49 | −1.60 |
| Volume expansion, quasi-harmonic over volume (10⁻⁶/K) | the fit's range | 22.76 − 22.49 | 0.27 |
| Volume expansion, quasi-harmonic over volume (10⁻⁶/K) | the potential against DFT | 22.49 × (0.99²/0.99 − 1) | −0.22 |
| Grüneisen parameter, αBV/Cv | supercell, mesh and strain | 1.28 − 1.31 | −0.03 |
| Grüneisen parameter, αBV/Cv | the two theories | 1.60 × 0.0627, which is BV/Cv in 10⁶ K | 0.10 |
| Grüneisen parameter, αBV/Cv | the potential against DFT | 1.31 × (0.99/0.99 − 1) | 0.00 |
| Cp (J/(K mol of atoms)) | supercell, mesh and strain | 19.37 − 19.38 | −0.01 |
| Cp (J/(K mol of atoms)) | the expansion's bar | 2 × 1.69/20.89 × 0.16, which is Cp − Cv | 0.03 |
| Vibrational entropy (J/(K mol of atoms)) | supercell, mesh and strain | 19.79 − 19.79 | 0.00 |
| Vibrational entropy (J/(K mol of atoms)) | the potential against DFT | 1.5R × ln 0.99 | −0.13 |
| Static bulk modulus (GPa) | supercell, mesh and strain | 165.99 − 166.08 | −0.09 |
| Static bulk modulus (GPa) | the potential against DFT | 166.08 × (1/0.99 − 1) | 1.68 |
| Bulk modulus, quasi-harmonic over volume (GPa) | the fit's range | 155.41 − 157.00 | −1.59 |
| Bulk modulus, quasi-harmonic over volume (GPa) | the potential against DFT | 157.00 × (1/0.99 − 1) | 1.59 |

A value's bar is the root of the sum of the squares of its changes, and at least one in the last place that is printed.

## The polymorph's values

| At 300 K | Value | Error bar | The bar covers |
| --- | --- | --- | --- |
| Volume expansion, first order (10⁻⁶/K) | 20.9 | ±1.7 | supercell, mesh and strain; the two theories; the potential against DFT |
| Volume expansion, quasi-harmonic over volume (10⁻⁶/K) | 22.5 | ±1.6 | the two theories; the fit's range; the potential against DFT |
| Grüneisen parameter, αBV/Cv | 1.31 | ±0.10 | supercell, mesh and strain; the two theories; the potential against DFT |
| Cp (J/(K mol of atoms)) | 19.38 | ±0.03 | supercell, mesh and strain; the expansion's bar |
| Vibrational entropy (J/(K mol of atoms)) | 19.79 | ±0.13 | supercell, mesh and strain; the potential against DFT |
| Static bulk modulus (GPa) | 166.1 | ±1.7 | supercell, mesh and strain; the potential against DFT |
| Bulk modulus, quasi-harmonic over volume (GPa) | 157.0 | ±2.2 | the fit's range; the potential against DFT |
| Cp (J/(g K)) | 0.375 | ±0.001 | supercell, mesh and strain; the expansion's bar |
| Debye temperature of the hot limit, from the mean square frequency (K) | 748 | not calculated | nothing |

The linear expansion of S2 at 300 K, to first order and in 10⁻⁶/K, is:

| Run | Along a | Along b | Along c | Least principal value | Middle | Greatest |
| --- | --- | --- | --- | --- | --- | --- |
| Main | 6.9 | 7.9 | 6.1 | 6.1 | 6.9 | 7.9 |
| Repeated with other settings | 7.3 | 6.2 | 7.0 | 6.2 | 7.0 | 7.3 |

No bar covers anharmonicity beyond the quasi-harmonic level or the functional's error. The test against DFT enters only as overall ratios of the forces in a fixed cell, and strains nothing, so the potential's error can be far over these bars, most of all in the bulk modulus. The two runs' linear values differ by over half of their range, so the anisotropy isn't resolved. The potential has no spins, so magnetic order, its heat capacity and its coupling to the lattice are left out. No separate long-range electric term is added to the phonons, so the splitting of longitudinal from transverse optical modes is missing at Γ and rough near it. Values above room temperature assume that the phase survives.
